# The statistical mechanics of Fr3Pd5

Fr3Pd5 is treated as an alloy, with no charges. This works out the orderings within each of its polymorphs, which polymorph is lowest at each temperature, and whether it would split into other compounds. These energies come from the open learned potential PET-MAD (pet-mad-s v1.6.0), an open potential that learned r²SCAN, not from DFT, and are for static structures at zero pressure. Heights are in meV per atom above the lowest state that the search found. A structure is given by its space group, its conventional cell in Å and degrees, and one atom of each site, with its Wyckoff position and fractional coordinates. Wave vectors and meshes refer to the primitive cell that was calculated, which isn't always the one printed. An atom's neighbours are those within 1.2 times the distance of its nearest, with each distance scaled by the two atoms' covalent radii, and any within the sum of those radii.

## Exchanges

The energy in eV to exchange two atoms and relax, from the cheapest to the dearest exchange tried:
In S1, in a cell of 32 atoms: Pd with Fr, 1.50 to 2.94.
In S2, in a cell of 32 atoms: Pd with Fr, 1.47 to 3.60.
In S3, in a cell of 48 atoms: Pd with Fr, 0.53 to 2.83.
In S4, in a cell of 32 atoms: Pd with Fr, 1.34 to 2.87.
In S5, in a cell of 32 atoms: Pd with Fr, 1.43 to 2.78.
In S6, in a cell of 32 atoms: Pd with Fr, 1.36 to 3.18.
In S7, in a cell of 32 atoms: Pd with Fr, 1.45 to 2.97.
In S8, in a cell of 32 atoms: Pd with Fr, 1.65 to 2.90.
In S9, in a cell of 32 atoms: Pd with Fr, 1.49 to 2.81.
In S10, in a cell of 32 atoms: Pd with Fr, 1.20 to 2.91.
In S11, in a cell of 32 atoms: Pd with Fr, 1.45 to 2.93.
In S12, in a cell of 32 atoms: Pd with Fr, 1.44 to 3.26.

## Competing phases

8 phases of these elements were relaxed in the same potential. They are known or predicted structures, some with an element swapped. The lowest mixture of them with the composition Fr3Pd5, by shares of the atoms, with formation energies in eV per atom:
0.0625 of Pd (Fm-3m), 0.0000
0.9375 of Fr2Pd3 (C2/m), -0.0801
The mixture's formation energy is -0.0751 and that of the lowest state of Fr3Pd5 is -0.0607 eV per atom, so the crystal lies 14.4 meV/atom above the mixture at 0 K, without zero-point energy. At 0 K in this potential, Fr3Pd5 is unstable against decomposition into Pd and Fr2Pd3. A competing phase that the list lacks would raise that height.

Other phases, with the space group that each started in, its formation energy in eV per atom and its height in meV per atom above that mixture's plane:
Pd (P63/mmc) 0.015, +15
Pd (P63/mmc) 0.033, +33
Fr (Im-3m) 0.000, +200
Fr (P-1) 0.001, +202
Fr (Pbcm) 0.030, +230
Fr (P63/mmc) 0.041, +241

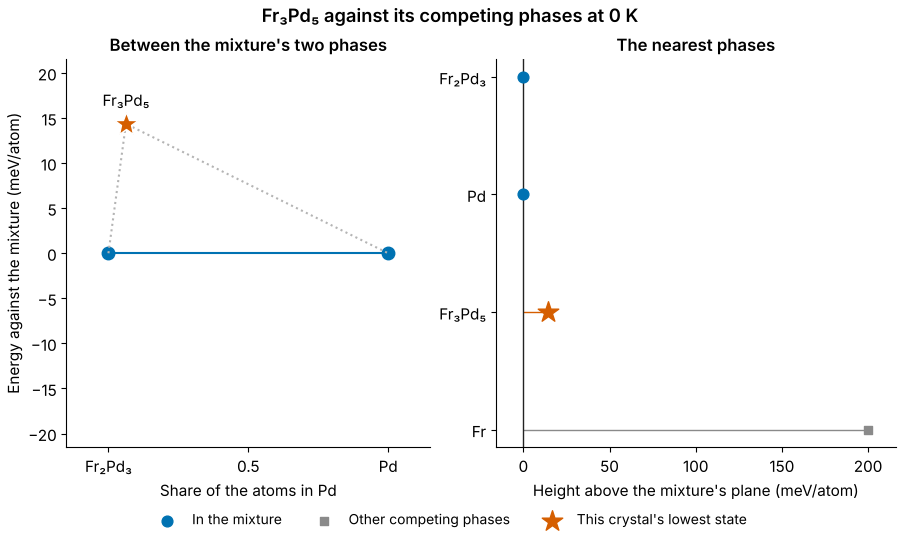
At 0 K the lowest state of Fr3Pd5 lies 14.4 meV/atom above the lowest mixture of the competing phases that were tried, which by shares of the atoms is 94% Fr2Pd3 and 6.2% Pd. On the right, the lowest form of each nearby phase is set against a plane through the mixture's energies.

## The polymorphs against temperature

A polymorph is one ordered structure, or one framework with all its orderings, and states of nearly the same structure count as one. Its free energy is its static energy, with the free energy of its own orderings if it has any, plus harmonic vibrations, which for a framework are interpolated between those of up to three orderings. The symmetry copies of a framework's lowest ordering don't count as entropy in it. Polymorphs don't mix: at each temperature the crystal takes the one of lowest free energy. The harmonic estimate flatters floppy frameworks, above all when hot, and knows nothing of melting. Orderings are worked out for only a few frameworks at most, so any other polymorph has no entropy of mixing, and its free energy is an upper bound.

The polymorphs in order of free energy at 300 K, with the space group (at a tolerance of its own, so it can differ from the other tables') and the volume in Å³/atom of the lowest state, and the energy in meV per atom above the products: static, and then the free energy at 100, 300, 600 and 900 K:
S6, P1, 38.98: +16.6; +15.8, +12.6, +7.8, -0.2 (soft modes, so its free energy is rough)
S57, P1, 41.25: +20.6; +19.6, +15.3, +6.1, -3.3 (its lowest state is S29; soft modes, so its free energy is rough)
S53, P1, 52.65: +20.3; +19.4, +15.6, +8.3, +1.0 (its lowest state is S27; soft modes, so its free energy is rough)
S25, P1, 38.54: +19.3; +19.1, +15.6, +10.5, +5.3 (its lowest state is S18; soft modes, so its free energy is rough)
S12, P1, 39.77: +17.8; +17.9, +16.3, +13.9, +11.5 (soft modes, so its free energy is rough)
S116, P1, 44.33: +24.4; +22.3, +16.5, +7.7, -1.1 (soft modes, so its free energy is rough)
S96, P1, 42.71: +24.0; +22.1, +16.6, +8.5, +0.3 (soft modes, so its free energy is rough)
S21, P1, 39.34: +19.4; +19.1, +16.7, +13.2, +9.6 (soft modes, so its free energy is rough)
S13, Cm, 37.38: +17.1; +17.7, +16.7, +13.7, +8.8 (its lowest state is S7; vibrations borrowed from the most alike state; soft modes, so its free energy is rough)
S60, P1, 43.35: +22.2; +21.0, +16.9, +10.7, +3.1 (soft modes, so its free energy is rough)
S88, P1, 42.40: +23.7; +22.1, +17.0, +8.6, -0.6 (its lowest state is S86; soft modes, so its free energy is rough)
S128, Pm, 37.34: +14.3; +16.5, +17.1, +8.5, -0.1 (its lowest state is S1; soft modes, so its free energy is rough)
S40, P1, 41.68: +21.4; +20.6, +17.2, +12.2, +7.2 (soft modes, so its free energy is rough)
S104, P1, 42.23: +24.1; +22.4, +17.3, +9.6, +1.9 (soft modes, so its free energy is rough)
S26, P1, 40.53: +20.1; +19.8, +17.3, +13.7, +10.0 (soft modes, so its free energy is rough)
S3, P1, 37.70: +14.9; +16.7, +17.7, +17.4, +15.2 (its lowest state is S2; vibrations borrowed from the most alike state; soft modes, so its free energy is rough)
S42, P1, 38.48: +19.1; +19.5, +17.7, +12.9, +5.4 (its lowest state is S15; soft modes, so its free energy is rough)
S20, P1, 36.61: +17.5; +18.9, +18.0, +15.7, +13.5 (its lowest state is S9; soft modes, so its free energy is rough)
S93, P1, 42.56: +23.9; +22.5, +18.0, +11.2, +4.5 (soft modes, so its free energy is rough)
S33, P1, 39.40: +20.6; +20.5, +18.0, +14.3, +10.7 (its lowest state is S32; soft modes, so its free energy is rough)
S14, P1, 38.19: +18.5; +18.9, +18.1, +16.9, +15.7
S10, P1, 38.31: +17.6; +18.7, +18.7, +18.9, +19.1
S166, P1, 42.84: +26.2; +24.4, +19.1, +11.2, +3.4 (soft modes, so its free energy is rough)

Would Fr3Pd5 split into other compounds? At each temperature in K, its lowest polymorph, that polymorph's free energy in meV per atom above the products', so that it splits where this is positive, and the reaction:
0 (static): S1, +14.4; 2 Fr3Pd5 → Pd + 3 Fr2Pd3
100: S6, +15.8; 2 Fr3Pd5 → Pd + 3 Fr2Pd3
200: S6, +14.2; 2 Fr3Pd5 → Pd + 3 Fr2Pd3
300: S6, +12.6; 2 Fr3Pd5 → Pd + 3 Fr2Pd3
450: S6, +10.2; 2 Fr3Pd5 → Pd + 3 Fr2Pd3
600: S57, +6.1; 2 Fr3Pd5 → Pd + 3 Fr2Pd3
750: S57, +1.4; 2 Fr3Pd5 → Pd + 3 Fr2Pd3
900: S57, -3.3; 2 Fr3Pd5 → Pd + 3 Fr2Pd3

In this potential, at 100, 200, 300, 450 and 600 K Fr3Pd5 is unstable, and would split into Fr2Pd3 and Pd; at 750 and 900 K it is within 5 meV/atom of Fr2Pd3 and Pd, which is taken as too close to call. The products are the lowest mixture of the competing phases at each temperature, as ordered harmonic solids or ideal gases at 1 bar. There are no liquids, so a temperature at which a gas appears is rough. They form no solid solutions, which flatters a hot crystal. Nothing here says how fast it would split. Among the products at 0 K, Fr2Pd3 came from a known structure with an element swapped.
The gases considered don't include Fr vapour, so the hot rows may put the products too high, and the crystal too stable.

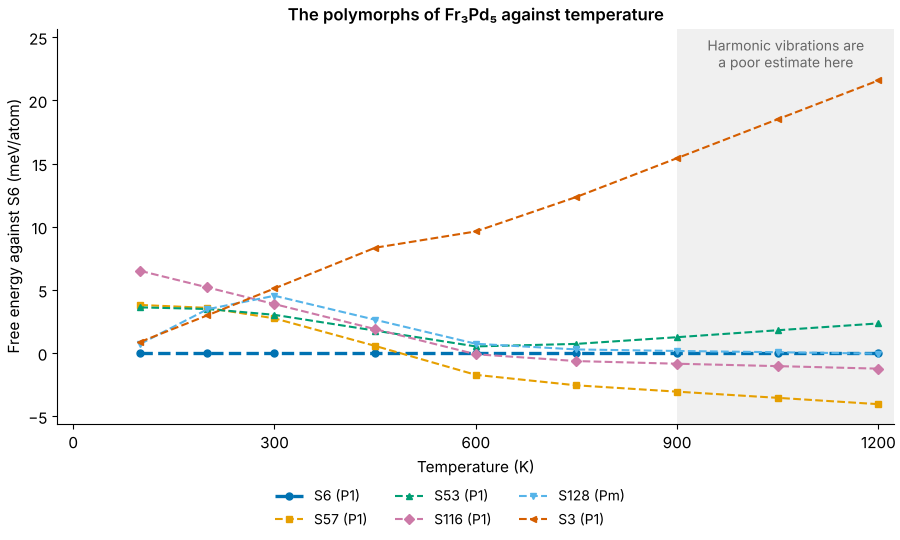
The free energies of the 6 polymorphs that come nearest to the lowest at some temperature up to 900 K, each with harmonic vibrations and any orderings of its own. The lowest is S6 from 100 to 450 K and S57 from 600 to 900 K. The next is S57 at 300 K, 2.8 meV/atom higher, and S116 at 900 K, 2.2 meV/atom higher. Dashed lines are rough: S6, S57, S53, S116, S128 and S3 owe much to soft modes, where the harmonic estimate is poor, and S3 has a like state's vibrations.

